# Infrared spectrum and reflectivity: SmMgScInF11, polymorph F1

The nominal charges in SmMgScInF11 are Sm +3, Mg +2, Sc +3, In +3 and F -1.

The state of this polymorph that was run is F1-1.

## The lines

A vibration absorbs infrared light if it moves charge. Its dipole p is the sum over the atoms of the Born charge times the mass-weighted eigenvector over the root of the mass. The modes are from r²SCAN+rVV10 and the Born charges from r²SCAN, both in our DFT code. A line's strength, averaged over directions, is 974.88 |p|² in km/mol of cells, with p in e/√amu. For the strongest, at 536 cm⁻¹ (Bu), that is 974.88 × 2.33259 = 2274.0 km/mol, or 568.5 for each of the cell's 4 formula units.

The log of the vibrations tells of the 4f electrons.

| cm⁻¹ | µm | Symmetry | Strength (km/mol per formula unit) | Share of all (%) | Share along x, y, z (%) | Kinetic energy and motion |
| --- | --- | --- | --- | --- | --- | --- |
| 58.5 | 170.9 | Au (∥ b) | 1.03 | 0.0 | 0 100 0 | F 73% |
| 60.0 | 166.7 | Bu (⊥ b) | 2.07 | 0.0 | 93 0 7 | Sm 36%, In 34%, F 23% |
| 76.9 | 130.1 | Au (∥ b) | 1.86 | 0.0 | 0 100 0 | In 33%, F 31%, Sm 29% |
| 80.8 | 123.8 | Au (∥ b) | 0.674 | 0.0 | 0 100 0 | F 65%, In 18% |
| 86.9 | 115.1 | Bu (⊥ b) | 15.9 | 0.3 | 78 0 22 | F 71% |
| 89.3 | 112.0 | Au (∥ b) | 1.54 | 0.0 | 0 100 0 | F 47%, In 22% |
| 102.0 | 98.1 | Bu (⊥ b) | 2.04 | 0.0 | 34 0 66 | F 82% |
| 105.7 | 94.6 | Bu (⊥ b) | 5.55 | 0.1 | 4 0 96 | F 87% |
| 110.7 | 90.3 | Bu (⊥ b) | 6.30 | 0.1 | 0 0 100 | F 69%, In 18% |
| 115.0 | 87.0 | Au (∥ b) | 1.19 | 0.0 | 0 100 0 | F 74%, In 17% |
| 117.7 | 85.0 | Au (∥ b) | 13.6 | 0.3 | 0 100 0 | F 69%, Sm 23% |
| 122.1 | 81.9 | Bu (⊥ b) | 6.86 | 0.1 | 94 0 6 | F 75% |
| 128.3 | 77.9 | Au (∥ b) | 23.5 | 0.5 | 0 100 0 | F 73% |
| 132.8 | 75.3 | Bu (⊥ b) | 36.5 | 0.8 | 100 0 0 | F 53%, In 22%, Sm 15% |
| 135.4 | 73.9 | Bu (⊥ b) | 2.77 | 0.1 | 61 0 39 | F 65% |
| 137.9 | 72.5 | Au (∥ b) | 61.9 | 1.3 | 0 100 0 | F 74%, Sm 19% |
| 147.4 | 67.9 | Bu (⊥ b) | 12.9 | 0.3 | 41 0 59 | F 68%, Sm 18% |
| 147.9 | 67.6 | Au (∥ b) | 27.6 | 0.6 | 0 100 0 | F 81% |
| 152.8 | 65.4 | Bu (⊥ b) | 136 | 2.9 | 97 0 3 | F 66%, Sm 21% |
| 153.9 | 65.0 | Au (∥ b) | 9.11 | 0.2 | 0 100 0 | F 71%, Sm 22% |
| 155.8 | 64.2 | Bu (⊥ b) | 12.6 | 0.3 | 97 0 3 | F 81% |
| 160.7 | 62.2 | Au (∥ b) | 3.47 | 0.1 | 0 100 0 | F 79% |
| 167.7 | 59.6 | Bu (⊥ b) | 5.61 | 0.1 | 95 0 5 | F 63%, Sm 17% |
| 167.8 | 59.6 | Au (∥ b) | 46.0 | 1.0 | 0 100 0 | F 58%, In 21% |
| 169.9 | 58.9 | Bu (⊥ b) | 112 | 2.4 | 64 0 36 | F 73% |
| 175.5 | 57.0 | Bu (⊥ b) | 21.9 | 0.5 | 23 0 77 | F 73% |
| 176.0 | 56.8 | Au (∥ b) | 7.25 | 0.2 | 0 100 0 | F 83% |
| 176.9 | 56.5 | Au (∥ b) | 14.4 | 0.3 | 0 100 0 | F 51%, In 25%, Sm 17% |
| 182.1 | 54.9 | Au (∥ b) | 71.8 | 1.5 | 0 100 0 | F 74%, Mg 18% |
| 187.7 | 53.3 | Au (∥ b) | 22.8 | 0.5 | 0 100 0 | F 68%, Sm 15% |
| 190.0 | 52.6 | Bu (⊥ b) | 53.0 | 1.1 | 18 0 82 | F 76%, Mg 16% |
| 194.4 | 51.4 | Au (∥ b) | 3.25 | 0.1 | 0 100 0 | F 73%, Sc 18% |
| 198.9 | 50.3 | Bu (⊥ b) | 98.7 | 2.1 | 53 0 47 | F 82% |
| 202.8 | 49.3 | Au (∥ b) | 31.3 | 0.7 | 0 100 0 | F 71% |
| 205.6 | 48.6 | Bu (⊥ b) | 6.57 | 0.1 | 67 0 33 | F 51%, Mg 32%; stretches Mg–F |
| 211.2 | 47.3 | Bu (⊥ b) | 48.2 | 1.0 | 49 0 51 | F 87% |
| 221.2 | 45.2 | Au (∥ b) | 17.8 | 0.4 | 0 100 0 | F 64%, Mg 25% |
| 227.0 | 44.1 | Au (∥ b) | 16.7 | 0.4 | 0 100 0 | F 70%, Mg 23% |
| 228.2 | 43.8 | Bu (⊥ b) | 40.6 | 0.9 | 11 0 89 | F 81% |
| 237.9 | 42.0 | Bu (⊥ b) | 7.21 | 0.2 | 47 0 53 | F 71% |
| 238.8 | 41.9 | Au (∥ b) | 61.8 | 1.3 | 0 100 0 | F 72% |
| 245.5 | 40.7 | Au (∥ b) | 6.97 | 0.1 | 0 100 0 | F 65%, Sc 25% |
| 249.7 | 40.0 | Bu (⊥ b) | 77.4 | 1.7 | 1 0 99 | F 74% |
| 259.5 | 38.5 | Bu (⊥ b) | 76.3 | 1.6 | 1 0 99 | F 77% |
| 261.1 | 38.3 | Bu (⊥ b) | 1.23 | 0.0 | 1 0 99 | F 94% |
| 273.3 | 36.6 | Au (∥ b) | 0.668 | 0.0 | 0 100 0 | F 88% |
| 279.6 | 35.8 | Au (∥ b) | 56.3 | 1.2 | 0 100 0 | F 75%, Mg 18% |
| 280.8 | 35.6 | Bu (⊥ b) | 8.49 | 0.2 | 23 0 77 | F 83% |
| 283.2 | 35.3 | Bu (⊥ b) | 22.3 | 0.5 | 91 0 9 | F 72%, Mg 18% |
| 286.5 | 34.9 | Bu (⊥ b) | 21.2 | 0.5 | 81 0 19 | F 83% |
| 302.4 | 33.1 | Bu (⊥ b) | 149 | 3.2 | 8 0 92 | F 65%, Sc 22% |
| 303.2 | 33.0 | Au (∥ b) | 3.95 | 0.1 | 0 100 0 | F 80% |
| 305.5 | 32.7 | Au (∥ b) | 78.9 | 1.7 | 0 100 0 | F 75% |
| 315.9 | 31.7 | Bu (⊥ b) | 0.0651 | 0.0 | 77 0 23 | F 69% |
| 319.1 | 31.3 | Au (∥ b) | 6.49 | 0.1 | 0 100 0 | F 64%, Mg 20% |
| 328.3 | 30.5 | Au (∥ b) | 14.7 | 0.3 | 0 100 0 | F 93% |
| 329.7 | 30.3 | Bu (⊥ b) | 229 | 4.9 | 97 0 3 | F 56%, Mg 24% |
| 336.1 | 29.7 | Au (∥ b) | 0.204 | 0.0 | 0 100 0 | F 82% |
| 352.9 | 28.3 | Bu (⊥ b) | 29.0 | 0.6 | 85 0 15 | Mg 51%, F 36% |
| 359.8 | 27.8 | Au (∥ b) | 5.53 | 0.1 | 0 100 0 | F 58%, Sc 23%, Mg 17% |
| 362.5 | 27.6 | Bu (⊥ b) | 90.0 | 1.9 | 48 0 52 | F 58%, Mg 27% |
| 369.5 | 27.1 | Bu (⊥ b) | 166 | 3.5 | 83 0 17 | F 73% |
| 369.7 | 27.0 | Au (∥ b) | 50.0 | 1.1 | 0 100 0 | F 85% |
| 374.5 | 26.7 | Au (∥ b) | 54.0 | 1.2 | 0 100 0 | F 75%, Mg 18% |
| 380.7 | 26.3 | Au (∥ b) | 23.1 | 0.5 | 0 100 0 | F 50%, Sc 28%, Mg 19% |
| 390.6 | 25.6 | Au (∥ b) | 374 | 8.0 | 0 100 0 | F 54%, Mg 23%, Sc 16% |
| 395.7 | 25.3 | Bu (⊥ b) | 48.0 | 1.0 | 92 0 8 | F 66%, Mg 26% |
| 397.9 | 25.1 | Au (∥ b) | 114 | 2.4 | 0 100 0 | Mg 41%, F 40% |
| 401.3 | 24.9 | Bu (⊥ b) | 58.3 | 1.2 | 48 0 52 | F 77%, Mg 20% |
| 410.8 | 24.3 | Bu (⊥ b) | 255 | 5.4 | 98 0 2 | F 76%, Mg 16%; stretches Sc–F |
| 411.3 | 24.3 | Au (∥ b) | 3.56 | 0.1 | 0 100 0 | F 81%, Mg 15% |
| 417.5 | 24.0 | Bu (⊥ b) | 59.0 | 1.3 | 41 0 59 | F 81%; stretches Sc–F |
| 435.8 | 22.9 | Au (∥ b) | 3.15 | 0.1 | 0 100 0 | F 93% |
| 437.7 | 22.8 | Bu (⊥ b) | 4.46 | 0.1 | 4 0 96 | F 85% |
| 445.5 | 22.4 | Au (∥ b) | 161 | 3.4 | 0 100 0 | F 81%; stretches Sc–F and Mg–F |
| 448.1 | 22.3 | Bu (⊥ b) | 25.9 | 0.6 | 98 0 2 | F 51%, Mg 26%, Sc 22%; stretches Sc–F |
| 467.0 | 21.4 | Bu (⊥ b) | 50.6 | 1.1 | 53 0 47 | F 92% |
| 471.2 | 21.2 | Au (∥ b) | 2.72 | 0.1 | 0 100 0 | F 85%; stretches Mg–F |
| 482.7 | 20.7 | Bu (⊥ b) | 86.9 | 1.9 | 68 0 32 | F 67%, Mg 21%; stretches Mg–F |
| 492.1 | 20.3 | Au (∥ b) | 83.4 | 1.8 | 0 100 0 | F 79%, Sc 17%; stretches Sc–F |
| 513.1 | 19.5 | Bu (⊥ b) | 119 | 2.5 | 70 0 30 | F 73%, Mg 18%; stretches Mg–F |
| 519.1 | 19.3 | Au (∥ b) | 38.1 | 0.8 | 0 100 0 | F 94% |
| 535.8 | 18.7 | Bu (⊥ b) | 568 | 12.1 | 3 0 97 | F 81%; stretches Sc–F |
| 535.9 | 18.7 | Au (∥ b) | 10.9 | 0.2 | 0 100 0 | F 90%; stretches Sc–F |
| 550.8 | 18.2 | Au (∥ b) | 1.27 | 0.0 | 0 100 0 | F 88% |
| 570.3 | 17.5 | Bu (⊥ b) | 9.20 | 0.2 | 37 0 63 | F 84% |
| 581.3 | 17.2 | Au (∥ b) | 29.6 | 0.6 | 0 100 0 | F 85%; stretches Mg–F |
| 581.9 | 17.2 | Bu (⊥ b) | 187 | 4.0 | 0 0 100 | F 83%; stretches Mg–F |
| 602.3 | 16.6 | Au (∥ b) | 4.45 | 0.1 | 0 100 0 | F 82%, Sc 17%; stretches Sc–F |
| 619.1 | 16.2 | Bu (⊥ b) | 148 | 3.2 | 13 0 87 | F 70%, Mg 23%; stretches Mg–F |

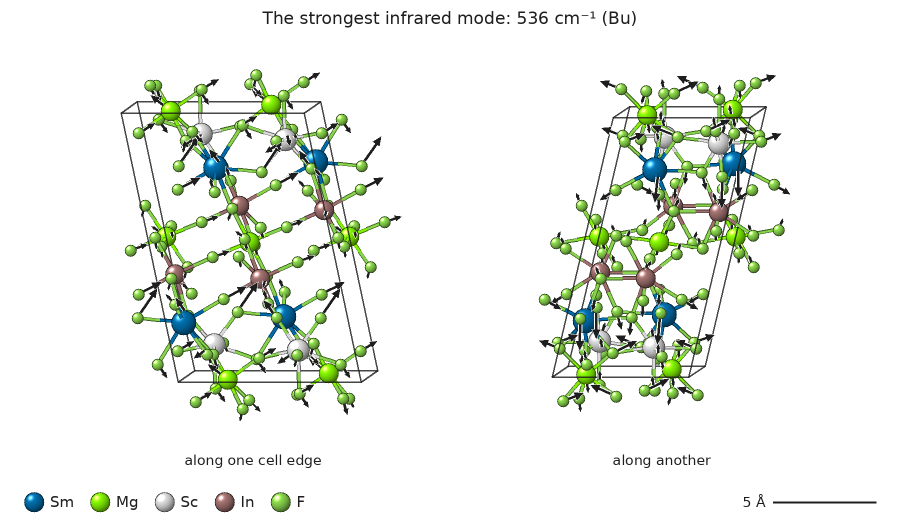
The strongest infrared mode of polymorph F1 of SmMgScInF11, at 536 cm⁻¹ (Bu). Its kinetic energy and motion: F 81%; stretches Sc–F. The arrows give the atoms' displacements, much enlarged and seen along two edges of the cell. Those under 15% of the largest are left out.

## The spectrum

A line's oscillator tensor is S(αβ) = 4π(e²/4πε₀) p(α) p(β)/V, with e²/4πε₀ = 14.400 eV Å and V = 772.44 Å³, times 521.47² to put it in cm⁻². With ε∞, from the permittivity's run, in the last row:

| cm⁻¹ | S xx | yy | zz | yz | xz | xy |
| --- | --- | --- | --- | --- | --- | --- |
| 58.5 | 0 | 269 | 0 | 0 | 0 | 0 |
| 60.0 | 503 | 0 | 39 | 0 | 140 | 0 |
| 76.9 | 0 | 486 | 0 | 0 | 0 | 0 |
| 80.8 | 0 | 176 | 0 | 0 | 0 | 0 |
| 86.9 | 3234 | 0 | 933 | 0 | 1737 | 0 |
| 89.3 | 0 | 403 | 0 | 0 | 0 | 0 |
| 102.0 | 180 | 0 | 353 | 0 | 252 | 0 |
| 105.7 | 63 | 0 | 1388 | 0 | -295 | 0 |
| 110.7 | 3 | 0 | 1643 | 0 | -74 | 0 |
| 115.0 | 0 | 312 | 0 | 0 | 0 | 0 |
| 117.7 | 0 | 3549 | 0 | 0 | 0 | 0 |
| 122.1 | 1691 | 0 | 101 | 0 | 413 | 0 |
| 128.3 | 0 | 6135 | 0 | 0 | 0 | 0 |
| 132.8 | 9524 | 0 | 24 | 0 | -476 | 0 |
| 135.4 | 442 | 0 | 281 | 0 | 353 | 0 |
| 137.9 | 0 | 16177 | 0 | 0 | 0 | 0 |
| 147.4 | 1399 | 0 | 1984 | 0 | -1666 | 0 |
| 147.9 | 0 | 7210 | 0 | 0 | 0 | 0 |
| 152.8 | 34553 | 0 | 924 | 0 | 5649 | 0 |
| 153.9 | 0 | 2382 | 0 | 0 | 0 | 0 |
| 155.8 | 3187 | 0 | 93 | 0 | 546 | 0 |
| 160.7 | 0 | 907 | 0 | 0 | 0 | 0 |
| 167.7 | 1387 | 0 | 78 | 0 | 330 | 0 |
| 167.8 | 0 | 12027 | 0 | 0 | 0 | 0 |
| 169.9 | 18903 | 0 | 10456 | 0 | -14059 | 0 |
| 175.5 | 1341 | 0 | 4381 | 0 | 2424 | 0 |
| 176.0 | 0 | 1895 | 0 | 0 | 0 | 0 |
| 176.9 | 0 | 3773 | 0 | 0 | 0 | 0 |
| 182.1 | 0 | 18773 | 0 | 0 | 0 | 0 |
| 187.7 | 0 | 5953 | 0 | 0 | 0 | 0 |
| 190.0 | 2467 | 0 | 11385 | 0 | 5299 | 0 |
| 194.4 | 0 | 850 | 0 | 0 | 0 | 0 |
| 198.9 | 13560 | 0 | 12242 | 0 | -12884 | 0 |
| 202.8 | 0 | 8187 | 0 | 0 | 0 | 0 |
| 205.6 | 1151 | 0 | 566 | 0 | 807 | 0 |
| 211.2 | 6120 | 0 | 6478 | 0 | -6297 | 0 |
| 221.2 | 0 | 4664 | 0 | 0 | 0 | 0 |
| 227.0 | 0 | 4361 | 0 | 0 | 0 | 0 |
| 228.2 | 1147 | 0 | 9460 | 0 | 3294 | 0 |
| 237.9 | 887 | 0 | 998 | 0 | 941 | 0 |
| 238.8 | 0 | 16155 | 0 | 0 | 0 | 0 |
| 245.5 | 0 | 1821 | 0 | 0 | 0 | 0 |
| 249.7 | 179 | 0 | 20049 | 0 | -1894 | 0 |
| 259.5 | 142 | 0 | 19808 | 0 | -1674 | 0 |
| 261.1 | 3 | 0 | 318 | 0 | 30 | 0 |
| 273.3 | 0 | 175 | 0 | 0 | 0 | 0 |
| 279.6 | 0 | 14703 | 0 | 0 | 0 | 0 |
| 280.8 | 507 | 0 | 1710 | 0 | 932 | 0 |
| 283.2 | 5300 | 0 | 519 | 0 | 1658 | 0 |
| 286.5 | 4483 | 0 | 1069 | 0 | -2189 | 0 |
| 302.4 | 3219 | 0 | 35661 | 0 | -10715 | 0 |
| 303.2 | 0 | 1032 | 0 | 0 | 0 | 0 |
| 305.5 | 0 | 20623 | 0 | 0 | 0 | 0 |
| 315.9 | 13 | 0 | 4 | 0 | 7 | 0 |
| 319.1 | 0 | 1696 | 0 | 0 | 0 | 0 |
| 328.3 | 0 | 3850 | 0 | 0 | 0 | 0 |
| 329.7 | 58015 | 0 | 1760 | 0 | 10106 | 0 |
| 336.1 | 0 | 53 | 0 | 0 | 0 | 0 |
| 352.9 | 6398 | 0 | 1170 | 0 | 2737 | 0 |
| 359.8 | 0 | 1444 | 0 | 0 | 0 | 0 |
| 362.5 | 11217 | 0 | 12314 | 0 | -11753 | 0 |
| 369.5 | 36003 | 0 | 7267 | 0 | -16175 | 0 |
| 369.7 | 0 | 13080 | 0 | 0 | 0 | 0 |
| 374.5 | 0 | 14116 | 0 | 0 | 0 | 0 |
| 380.7 | 0 | 6036 | 0 | 0 | 0 | 0 |
| 390.6 | 0 | 97863 | 0 | 0 | 0 | 0 |
| 395.7 | 11495 | 0 | 1054 | 0 | 3480 | 0 |
| 397.9 | 0 | 29775 | 0 | 0 | 0 | 0 |
| 401.3 | 7237 | 0 | 7993 | 0 | -7605 | 0 |
| 410.8 | 65247 | 0 | 1446 | 0 | 9714 | 0 |
| 411.3 | 0 | 929 | 0 | 0 | 0 | 0 |
| 417.5 | 6361 | 0 | 9051 | 0 | -7588 | 0 |
| 435.8 | 0 | 823 | 0 | 0 | 0 | 0 |
| 437.7 | 49 | 0 | 1117 | 0 | -234 | 0 |
| 445.5 | 0 | 42207 | 0 | 0 | 0 | 0 |
| 448.1 | 6613 | 0 | 163 | 0 | -1039 | 0 |
| 467.0 | 7052 | 0 | 6172 | 0 | -6597 | 0 |
| 471.2 | 0 | 710 | 0 | 0 | 0 | 0 |
| 482.7 | 15381 | 0 | 7325 | 0 | 10615 | 0 |
| 492.1 | 0 | 21805 | 0 | 0 | 0 | 0 |
| 513.1 | 21589 | 0 | 9398 | 0 | 14244 | 0 |
| 519.1 | 0 | 9953 | 0 | 0 | 0 | 0 |
| 535.8 | 4028 | 0 | 144564 | 0 | 24131 | 0 |
| 535.9 | 0 | 2844 | 0 | 0 | 0 | 0 |
| 550.8 | 0 | 331 | 0 | 0 | 0 | 0 |
| 570.3 | 893 | 0 | 1511 | 0 | 1162 | 0 |
| 581.3 | 0 | 7736 | 0 | 0 | 0 | 0 |
| 581.9 | 56 | 0 | 48916 | 0 | -1661 | 0 |
| 602.3 | 0 | 1164 | 0 | 0 | 0 | 0 |
| 619.1 | 4961 | 0 | 33727 | 0 | 12936 | 0 |
| ε∞ | 2.303 | 2.321 | 2.349 | 0.000 | 0.003 | 0.000 |

Each line is a damped oscillator, which adds S/(ω₀² − ω² − iγω) to ε∞. A harmonic calculation gives no γ, so for drawing and tabulating the curves it is set to 3 cm⁻¹ plus 2% of ω₀, which is a setting and not a result. The peaks' heights rest on that, and their areas don't. With the complex index N = √ε, the reflectivity at normal incidence is |(N − 1)/(N + 1)|² and the absorption coefficient is 4πω Im N, with ω in cm⁻¹. Where a line is strong enough for its longitudinal frequency to lie well above it compared with the damping, the real part of the permittivity along its polarisation is negative over much of the range between the two, so light of that polarisation is strongly reflected there (a reststrahlen band), with a peak reflectivity that depends on the assumed damping. The permittivity has off-diagonal entries, which mix the polarisations, so these curves from its diagonal are approximate.

| cm⁻¹ | ε xx (real, imaginary) | ε yy (real, imaginary) | ε zz (real, imaginary) | Reflectivity along x, y, z (%) | Mean absorption (cm⁻¹) |
| --- | --- | --- | --- | --- | --- |
| 8 | 8.51, 0.01 | 8.55, 0.01 | 6.61, 0.01 | 24.0 24.0 19.4 | 0.171 |
| 16 | 8.56, 0.03 | 8.59, 0.02 | 6.64, 0.01 | 24.1 24.1 19.4 | 0.703 |
| 24 | 8.66, 0.04 | 8.67, 0.04 | 6.67, 0.02 | 24.3 24.3 19.5 | 1.66 |
| 32 | 8.80, 0.06 | 8.79, 0.05 | 6.73, 0.03 | 24.6 24.6 19.7 | 3.18 |
| 40 | 9.01, 0.09 | 8.96, 0.07 | 6.81, 0.04 | 25.0 24.9 19.9 | 5.67 |
| 48 | 9.35, 0.15 | 9.23, 0.12 | 6.92, 0.05 | 25.7 25.5 20.2 | 10.8 |
| 56 | 10.13, 0.56 | 9.82, 0.57 | 7.09, 0.09 | 27.3 26.7 20.6 | 46.1 |
| 64 | 8.91, 0.60 | 9.29, 0.31 | 7.15, 0.12 | 24.9 25.6 20.8 | 46.4 |
| 72 | 10.08, 0.38 | 10.19, 0.47 | 7.48, 0.14 | 27.2 27.4 21.6 | 47.7 |
| 80 | 11.79, 1.03 | 9.59, 1.15 | 8.08, 0.36 | 30.2 26.4 23.0 | 133 |
| 88 | 6.76, 6.53 | 10.45, 1.10 | 6.85, 2.00 | 29.3 28.0 21.2 | 626 |
| 96 | 8.72, 0.84 | 10.76, 0.51 | 7.94, 0.59 | 24.6 28.4 22.8 | 130 |
| 104 | 10.20, 0.86 | 12.28, 0.68 | 8.82, 2.76 | 27.5 31.0 26.0 | 301 |
| 112 | 11.97, 0.85 | 15.02, 1.98 | 5.20, 2.82 | 30.5 35.0 18.9 | 458 |
| 120 | 14.81, 2.73 | 12.32, 4.95 | 6.57, 0.58 | 35.0 33.2 19.4 | 583 |
| 128 | 17.26, 4.64 | 15.32, 10.93 | 7.49, 0.43 | 38.5 41.1 21.7 | 1048 |
| 136 | 8.46, 7.78 | 17.50, 16.53 | 8.24, 0.83 | 32.8 46.7 23.5 | 1816 |
| 144 | 18.33, 6.14 | 5.24, 7.74 | 9.71, 1.52 | 40.2 31.4 26.8 | 1438 |
| 152 | 17.77, 37.85 | 3.84, 6.57 | 8.66, 2.24 | 59.4 28.5 25.3 | 3322 |
| 160 | -4.17, 9.03 | 8.27, 4.57 | 10.49, 1.69 | 52.6 27.4 28.3 | 2470 |
| 168 | 5.80, 16.40 | 7.52, 13.63 | 13.66, 8.38 | 46.0 41.8 37.7 | 3871 |
| 176 | -6.23, 6.25 | 8.76, 10.61 | 4.98, 6.72 | 62.3 37.5 28.9 | 4147 |
| 184 | 0.01, 2.62 | -3.01, 15.70 | 9.09, 3.84 | 22.4 53.8 27.7 | 3735 |
| 192 | 2.96, 4.39 | -2.61, 5.09 | 4.92, 9.03 | 21.5 45.9 34.3 | 3826 |
| 200 | -1.55, 10.11 | 2.35, 5.14 | 1.51, 9.81 | 45.9 24.9 39.1 | 4828 |
| 208 | -0.50, 4.47 | -0.31, 2.94 | 3.78, 4.56 | 32.0 26.5 22.2 | 3394 |
| 216 | -2.00, 2.33 | 3.49, 2.34 | 2.65, 2.94 | 47.1 14.0 15.4 | 2711 |
| 224 | 0.42, 1.12 | 3.39, 4.50 | 6.45, 3.57 | 10.0 21.9 22.9 | 2216 |
| 232 | 1.16, 0.97 | 4.12, 3.87 | 3.15, 4.00 | 4.2 20.1 20.0 | 2217 |
| 240 | 1.82, 0.84 | -0.36, 8.85 | 6.48, 3.11 | 4.2 41.0 22.1 | 3063 |
| 248 | 2.71, 0.53 | -0.62, 2.48 | 8.82, 10.16 | 6.4 28.8 36.8 | 3058 |
| 256 | 3.48, 0.48 | 1.73, 1.07 | 3.31, 8.74 | 9.4 5.0 34.6 | 2421 |
| 264 | 4.27, 0.53 | 3.55, 1.01 | -3.34, 5.48 | 12.3 10.4 49.9 | 2880 |
| 272 | 5.35, 0.82 | 5.60, 2.05 | 0.33, 1.88 | 16.0 18.3 15.8 | 1698 |
| 280 | 6.60, 2.57 | 3.30, 6.64 | 2.62, 2.15 | 21.4 29.0 11.7 | 2984 |
| 288 | 3.74, 3.14 | 2.51, 2.07 | 3.86, 2.26 | 17.2 11.2 14.5 | 2314 |
| 296 | 5.14, 1.50 | 5.19, 2.20 | 7.12, 4.82 | 16.2 17.6 26.2 | 2058 |
| 304 | 5.82, 2.08 | 5.27, 7.61 | -2.44, 11.91 | 18.9 31.1 49.8 | 5780 |
| 312 | 7.70, 1.84 | 0.45, 3.19 | -2.81, 2.67 | 23.0 21.8 53.9 | 4355 |
| 320 | 11.14, 4.09 | 2.38, 1.96 | -0.40, 1.17 | 31.0 10.5 26.7 | 2812 |
| 328 | 10.23, 16.90 | 3.20, 2.12 | 0.90, 1.16 | 45.7 12.6 6.3 | 4508 |
| 336 | -3.35, 7.36 | 3.84, 1.14 | 1.44, 0.77 | 49.4 11.7 3.0 | 4208 |
| 344 | 1.22, 3.11 | 5.33, 1.02 | 2.48, 0.74 | 17.9 16.2 6.0 | 2137 |
| 352 | 4.02, 4.18 | 7.02, 1.40 | 3.50, 1.39 | 21.1 21.0 11.1 | 2318 |
| 360 | 5.67, 6.00 | 9.08, 2.70 | 4.00, 3.48 | 27.4 26.5 18.7 | 3601 |
| 368 | 2.87, 11.04 | 11.08, 6.50 | 1.18, 3.59 | 39.8 33.4 20.5 | 6389 |
| 376 | -2.26, 4.98 | 8.95, 8.91 | 0.77, 1.46 | 43.7 35.0 9.3 | 6275 |
| 384 | 1.26, 2.74 | 12.41, 12.71 | 1.94, 0.82 | 15.7 41.4 4.4 | 4603 |
| 392 | 4.28, 4.26 | -2.21, 25.84 | 2.95, 1.10 | 21.6 59.3 8.6 | 8219 |
| 400 | 4.32, 6.84 | -11.34, 12.32 | 2.94, 2.39 | 29.2 68.7 13.2 | 9668 |
| 408 | 4.16, 13.21 | -7.72, 4.22 | 2.35, 1.75 | 42.4 73.9 9.5 | 9597 |
| 416 | -7.69, 9.54 | -4.41, 2.23 | 2.32, 2.43 | 62.9 70.4 12.8 | 10524 |
| 424 | -5.89, 3.24 | -1.98, 1.68 | 1.48, 1.22 | 71.4 52.8 5.6 | 7980 |
| 432 | -3.41, 1.61 | 0.18, 2.14 | 2.26, 0.68 | 69.8 18.7 5.0 | 5633 |
| 440 | -1.74, 1.36 | 1.96, 4.96 | 2.69, 0.63 | 53.6 24.8 6.5 | 5338 |
| 448 | -1.24, 1.98 | -4.13, 7.23 | 3.20, 0.53 | 38.5 52.6 8.4 | 7469 |
| 456 | -0.88, 1.28 | -4.06, 2.37 | 3.81, 0.65 | 37.5 66.9 10.8 | 6422 |
| 464 | 0.00, 1.74 | -2.37, 1.23 | 4.28, 1.32 | 19.1 65.2 13.4 | 5517 |
| 472 | -0.18, 1.77 | -1.22, 1.05 | 3.93, 1.33 | 21.6 49.5 12.3 | 4962 |
| 480 | 0.24, 2.71 | -0.15, 1.24 | 4.44, 1.66 | 20.9 20.6 14.5 | 4701 |
| 488 | -1.29, 1.98 | 0.52, 2.85 | 4.14, 1.38 | 39.3 19.7 13.1 | 5673 |
| 496 | -0.40, 1.10 | -2.10, 2.86 | 5.12, 1.12 | 27.3 45.5 15.7 | 5841 |
| 504 | 0.61, 1.50 | -1.52, 1.22 | 6.40, 1.59 | 10.7 52.1 19.7 | 4939 |
| 512 | -0.01, 3.38 | -0.62, 1.20 | 7.39, 3.05 | 25.6 32.1 23.7 | 6103 |
| 520 | -1.74, 1.78 | -1.03, 1.78 | 8.66, 3.97 | 48.1 36.2 27.2 | 7309 |
| 528 | -1.03, 0.91 | -1.10, 0.92 | 11.63, 9.03 | 48.3 49.9 36.8 | 7671 |
| 536 | -0.80, 0.92 | -0.82, 0.78 | 1.62, 19.99 | 41.8 45.7 52.4 | 11289 |
| 544 | -0.69, 0.48 | -0.62, 0.45 | -7.04, 8.43 | 54.5 53.0 62.0 | 10739 |
| 552 | -0.35, 0.28 | -0.30, 0.33 | -3.99, 3.45 | 53.0 45.4 59.3 | 7841 |
| 560 | -0.07, 0.22 | 0.00, 0.28 | -1.53, 2.22 | 36.5 26.1 41.5 | 5196 |
| 568 | 0.12, 0.25 | 0.31, 0.35 | 0.38, 2.40 | 17.8 8.2 18.3 | 3747 |
| 576 | 0.21, 0.20 | 0.52, 0.72 | 1.57, 4.31 | 12.6 5.8 22.9 | 4470 |
| 584 | 0.37, 0.14 | -0.06, 0.91 | -2.06, 5.92 | 6.0 18.8 42.9 | 6980 |
| 592 | 0.53, 0.13 | -0.04, 0.41 | -2.61, 2.57 | 2.7 24.2 52.5 | 5802 |
| 600 | 0.68, 0.15 | 0.15, 0.31 | -1.24, 1.56 | 1.1 14.9 41.8 | 4199 |
| 608 | 0.84, 0.24 | 0.23, 0.21 | -0.03, 1.78 | 0.6 11.7 19.6 | 3259 |
| 616 | 0.86, 0.51 | 0.37, 0.12 | 0.05, 3.48 | 1.8 6.0 25.5 | 4319 |
| 624 | 0.52, 0.42 | 0.49, 0.09 | -2.38, 2.81 | 3.9 3.1 48.7 | 5427 |
| 632 | 0.60, 0.18 | 0.60, 0.07 | -2.01, 1.16 | 1.9 1.7 61.6 | 4331 |
| 640 | 0.72, 0.10 | 0.68, 0.06 | -1.36, 0.61 | 0.7 0.9 65.8 | 3463 |
| 648 | 0.82, 0.07 | 0.76, 0.05 | -0.89, 0.39 | 0.3 0.5 65.8 | 2811 |
| 656 | 0.90, 0.06 | 0.83, 0.05 | -0.55, 0.28 | 0.1 0.2 62.8 | 2248 |
| 664 | 0.97, 0.05 | 0.89, 0.04 | -0.28, 0.22 | 0.0 0.1 56.0 | 1701 |
| 672 | 1.03, 0.04 | 0.95, 0.04 | -0.07, 0.17 | 0.0 0.0 42.1 | 1123 |
| 680 | 1.08, 0.04 | 1.00, 0.04 | 0.11, 0.14 | 0.0 0.0 22.0 | 643 |
| 688 | 1.13, 0.03 | 1.05, 0.03 | 0.25, 0.12 | 0.1 0.0 10.6 | 429 |
| 696 | 1.17, 0.03 | 1.10, 0.03 | 0.38, 0.11 | 0.2 0.1 5.6 | 327 |
| 704 | 1.21, 0.03 | 1.14, 0.03 | 0.50, 0.09 | 0.2 0.1 3.1 | 267 |
| 712 | 1.25, 0.03 | 1.18, 0.03 | 0.60, 0.08 | 0.3 0.2 1.7 | 226 |
| 720 | 1.28, 0.02 | 1.22, 0.02 | 0.69, 0.07 | 0.4 0.2 0.9 | 197 |
| 728 | 1.32, 0.02 | 1.25, 0.02 | 0.77, 0.07 | 0.5 0.3 0.5 | 174 |
| 736 | 1.35, 0.02 | 1.29, 0.02 | 0.84, 0.06 | 0.6 0.4 0.2 | 156 |
| 744 | 1.38, 0.02 | 1.32, 0.02 | 0.91, 0.05 | 0.6 0.5 0.1 | 141 |
| 752 | 1.41, 0.02 | 1.35, 0.02 | 0.97, 0.05 | 0.7 0.6 0.0 | 129 |
| 760 | 1.43, 0.02 | 1.38, 0.02 | 1.02, 0.05 | 0.8 0.6 0.0 | 119 |
| 768 | 1.46, 0.02 | 1.40, 0.02 | 1.08, 0.04 | 0.9 0.7 0.0 | 110 |
| 776 | 1.48, 0.02 | 1.43, 0.02 | 1.12, 0.04 | 1.0 0.8 0.1 | 102 |
| 784 | 1.50, 0.01 | 1.45, 0.02 | 1.17, 0.04 | 1.0 0.9 0.2 | 95.5 |

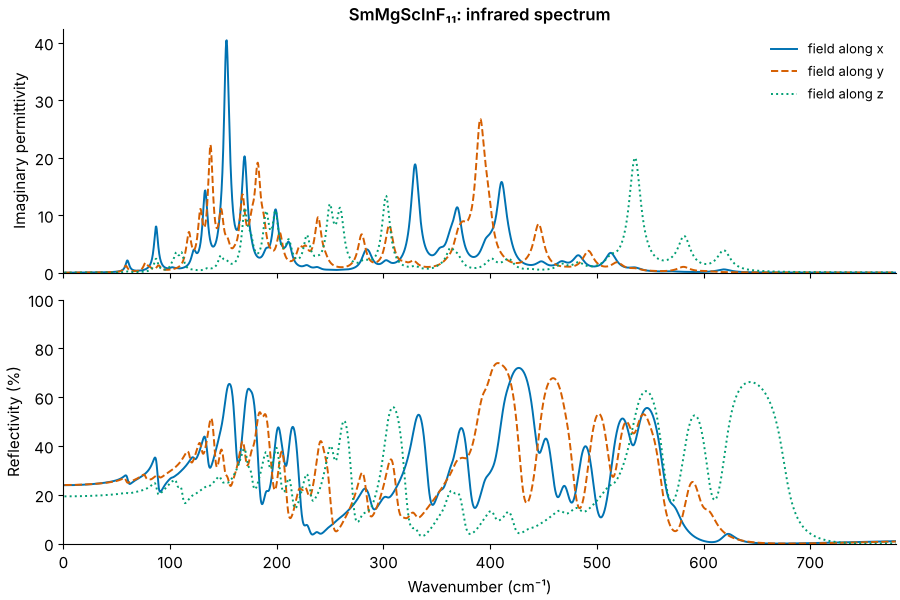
The imaginary permittivity (top) and the reflectivity at normal incidence (bottom) of polymorph F1 of SmMgScInF11, for light polarised along each Cartesian axis. Each line has an assumed width of 3 cm⁻¹ plus 2% of its frequency.

Without damping, the widest bands of negative permittivity are 418–444 cm⁻¹ along x; 446–470 cm⁻¹ along y; 619–675 cm⁻¹ along z. A weak mode's break can end a band here, so these bands can be much narrower than those in the polariton calculation.

## Error bars

The whole strength is 4689 ± 1 km/mol per formula unit. None of the tests changes it in these digits. With the field's response in HSE06 instead it is 4664 km/mol per formula unit, which the error bar leaves out.

The error bars are numerical, and rounded up. They leave out the functional's own error, which is usually the larger, and all effects of temperature.

## Limits

Widths are assumed. Overtones, combinations, free carriers and the shifts that a powder's grains cause are left out.
